# Charges and bonding: Rb3Er2Cl3O12, polymorph S9

The nominal charges in Rb3Er2Cl3O12 are Rb +1, Er +3, Cl +5 and O -2.

It is one ordered structure, in space group P1.

Bader's analysis divides space at the surfaces across which the electron density has no gradient, so that each nucleus has a basin. The basins were found in the density of all electrons, rebuilt from the projector-augmented waves, with the weights of Yu and Trinkle in critic2. The smooth valence density was then added up in them, since a grid can't resolve the cusps at the nuclei.

The cell has 40 atoms, and these vectors in Å, which fix the axes x, y and z and all fractional coordinates: a₁ = (6.3308, -0.0030, -0.0004); a₂ = (-1.0508, 6.5159, 0.0003); a₃ = (-1.9395, -1.1631, 19.5366). The 4f electrons of Er are kept in the core, so their levels, moments and transitions are left out. The density is that of r²SCAN+rVV10 in VASP at 600 eV, on a 4×4×2 mesh of k-points, and is tabulated on a grid of 96×96×288 points. No Hubbard U is added. The spins are parallel, as in the relaxation, which need not be the lowest order.

```
       N       E                     dE             d eps       ncg     rms          rms(c)
DAV:   1     0.508828099516E+04    0.50883E+04   -0.11014E+05 15744   0.166E+03
DAV:   2     0.848232658271E+03   -0.42400E+04   -0.40384E+04 21088   0.796E+02
DAV:   3    -0.288450517911E+03   -0.11367E+04   -0.10614E+04 26288   0.349E+02
DAV:   4    -0.519379803268E+03   -0.23093E+03   -0.21764E+03 29224   0.214E+02
DAV:   5    -0.558645418443E+03   -0.39266E+02   -0.35487E+02 29072   0.654E+01
DAV:   6    -0.568878500795E+03   -0.10233E+02   -0.95844E+01 29288   0.362E+01    0.516E+02
DAV:   7    -0.469990676767E+03    0.98888E+02   -0.73351E+01 28528   0.320E+01    0.683E+01
DAV:   8    -0.469174943065E+03    0.81573E+00   -0.31412E+01 28784   0.221E+01    0.546E+01
DAV:   9    -0.468897271222E+03    0.27767E+00   -0.91302E+00 29096   0.101E+01    0.825E+01
DAV:  10    -0.467567708307E+03    0.13296E+01   -0.61933E+00 26048   0.107E+01    0.155E+01
DAV:  11    -0.467521198233E+03    0.46510E-01   -0.20345E+00 28768   0.574E+00    0.901E+00
DAV:  12    -0.467371826514E+03    0.14937E+00   -0.43746E-01 28720   0.313E+00    0.135E+01
DAV:  13    -0.467299786933E+03    0.72040E-01   -0.17879E-01 29304   0.181E+00    0.152E+01
DAV:  14    -0.467229486176E+03    0.70301E-01   -0.57734E-02 28744   0.106E+00    0.139E+01
DAV:  15    -0.467119309702E+03    0.11018E+00   -0.46277E-02 28408   0.124E+00    0.673E+00
DAV:  16    -0.467011162051E+03    0.10815E+00   -0.62773E-02 27320   0.139E+00    0.247E+00
DAV:  17    -0.466988394317E+03    0.22768E-01   -0.46067E-02 28544   0.726E-01    0.387E+00
DAV:  18    -0.466962590964E+03    0.25803E-01   -0.87097E-03 27048   0.496E-01    0.481E+00
DAV:  19    -0.466922867439E+03    0.39724E-01   -0.19487E-02 27456   0.858E-01    0.267E+00
DAV:  20    -0.466898264124E+03    0.24603E-01   -0.32587E-02 27440   0.962E-01    0.637E-01
DAV:  21    -0.466894934890E+03    0.33292E-02   -0.22567E-02 28672   0.575E-01    0.543E-01
DAV:  22    -0.466894660624E+03    0.27427E-03   -0.47611E-03 28984   0.252E-01    0.543E-01
DAV:  23    -0.466894196443E+03    0.46418E-03   -0.96232E-04 28080   0.138E-01    0.287E-01
DAV:  24    -0.466893869561E+03    0.32688E-03   -0.59095E-04 26016   0.127E-01    0.372E-01
DAV:  25    -0.466893814648E+03    0.54913E-04   -0.52235E-04 25728   0.944E-02    0.457E-01
DAV:  26    -0.466893793434E+03    0.21214E-04   -0.13879E-04 21320   0.534E-02    0.174E-01
DAV:  27    -0.466893781625E+03    0.11809E-04   -0.48287E-05 14456   0.407E-02
   1 F= -.46689378E+03 E0= -.46689378E+03  d E =-.132408E-10  mag=    16.0003
```

This is critic2's table, with the atoms in order of atomic number. Volumes are in bohr³, each of 0.14818 Å³. The last column has the valence electrons in each basin, and the columns cp, ncp and mult, which label the sites, aren't used. Nor are Pop and Lap, the sums of the whole density and its Laplacian, which the cusps spoil.

```
* Integrated atomic properties
# Integrable properties 1 to 4
# Id   cp   ncp   Name  Z   mult     Volume            Pop             Lap          electrons
  1    1    1      O    8   --   8.36738929E+01  8.75729432E+00 -5.39161023E-01  6.76299208E+00
  2    2    2      O    8   --   9.25217428E+01  8.73653089E+00  1.76348303E-02  6.75054592E+00
  3    3    3      O    8   --   9.47747881E+01  9.33429276E+00  1.97429898E-01  7.31724681E+00
  4    4    4      O    8   --   1.18985283E+02  7.95079470E+00  4.24484626E-02  5.99204857E+00
  5    5    5      O    8   --   1.16241331E+02  7.99554291E+00  5.42077931E-02  6.00529773E+00
  6    6    6      O    8   --   9.53637151E+01  9.32525385E+00 -1.72038181E-01  7.31670710E+00
  7    7    7      O    8   --   1.11301514E+02  7.99706434E+00  2.12812390E-02  6.00656007E+00
  8    8    8      O    8   --   1.10017341E+02  7.98591151E+00 -5.06395603E-02  6.00989116E+00
  9    9    9      O    8   --   1.11492842E+02  7.98319489E+00  1.51949348E-02  6.01981384E+00
  10   10   10     O    8   --   1.19524741E+02  7.99690781E+00 -7.01018095E-02  6.01015477E+00
  11   11   11     O    8   --   1.14672802E+02  8.00510525E+00  3.49994104E-02  6.00645479E+00
  12   12   12     O    8   --   1.12229215E+02  7.98064703E+00 -1.02208887E-02  6.01328059E+00
  13   13   13     O    8   --   9.31817017E+01  8.73827097E+00  5.10640773E-03  6.75039680E+00
  14   14   14     O    8   --   8.35758909E+01  8.75044523E+00 -6.71802424E-01  6.76399380E+00
  15   15   15     O    8   --   1.02408490E+02  9.46321712E+00 -2.79143792E-01  7.34722278E+00
  16   16   16     O    8   --   1.17594612E+02  7.96274596E+00 -1.26543873E-02  6.00178186E+00
  17   17   17     O    8   --   1.18181709E+02  7.94473974E+00 -7.22806254E-02  5.98595673E+00
  18   18   18     O    8   --   1.02251428E+02  9.42191830E+00  8.75665117E-01  7.34695005E+00
  19   19   19     O    8   --   1.19035641E+02  8.07447281E+00  3.40877892E-02  5.99888079E+00
  20   20   20     O    8   --   1.09036013E+02  7.97739727E+00  2.96316346E-02  6.03231367E+00
  21   21   21     O    8   --   1.11649855E+02  8.00856802E+00 -4.37612156E-01  6.01528572E+00
  22   22   22     O    8   --   1.12297438E+02  7.97158644E+00  1.16569302E-01  6.01587900E+00
  23   23   23     O    8   --   1.15933312E+02  7.94645007E+00 -1.87710543E-02  5.98169135E+00
  24   24   24     O    8   --   1.11906778E+02  8.00933627E+00  1.02580111E-01  6.02621563E+00
  25   25   25     Cl   17  --   2.52486320E+02  1.80513713E+01  4.43257822E-01  7.83047827E+00
  26   26   26     Cl   17  --   2.22417651E+02  1.72917638E+01  2.05855531E-01  7.79121511E+00
  27   27   27     Cl   17  --   2.31225963E+02  1.74185827E+01  1.26563330E+00  7.81365061E+00
  28   28   28     Cl   17  --   2.58877668E+02  1.79765336E+01 -5.59158206E-01  7.83545525E+00
  29   29   29     Cl   17  --   2.26233230E+02  1.79690771E+01  5.39346050E-01  7.80269418E+00
  30   30   30     Cl   17  --   2.22725291E+02  1.73253419E+01  1.81022909E-01  7.78613034E+00
  31   31   31     Rb   37  --   1.77877825E+02  3.55748181E+01  4.51516782E-01  8.13756498E+00
  32   32   32     Rb   37  --   1.79958987E+02  3.60647163E+01 -7.44733475E-01  8.15128912E+00
  33   33   33     Rb   37  --   1.93768078E+02  3.49031440E+01  2.87927783E-01  8.13914316E+00
  34   34   34     Rb   37  --   1.72145028E+02  3.91055845E+01 -7.62339632E-01  8.15087734E+00
  35   35   35     Rb   37  --   1.75970470E+02  3.55102270E+01 -3.60198483E-01  8.13664387E+00
  36   36   36     Rb   37  --   1.86803520E+02  3.45569177E+01 -5.07159656E-01  8.13658600E+00
  37   37   37     Er   68  --   9.15613698E+01  6.30665681E+01 -1.20428679E+00  6.95761596E+00
  38   38   38     Er   68  --   9.18100262E+01  6.17796765E+01 -6.91764201E-01  6.95773192E+00
  39   39   39     Er   68  --   8.82588034E+01  6.32319996E+01  8.33821226E-01  6.94744406E+00
  40   40   40     Er   68  --   8.80893106E+01  6.45900044E+01  1.40884801E+00  6.94791787E+00
------------------------------------------------------------------------------------------------
  Sum                            5.43806162E+03  7.74734015E+02 -6.16573459E-12  2.76000000E+02
```

critic2 took 13.8 s, reading the grids included, with 16 threads (AMD EPYC).

The basins hold 276.000 of the cell's 276 valence electrons, and fill 805.84 of its 805.84 Å³. An atom's charge is the valence count that the calculation gives it, less the electrons N in its basin. Its radius is that of a sphere of the basin's volume.

The moments are sums of VASP's spin density in soft-edged spheres round the atoms, as large as can be without overlapping (radii O 0.55 Å). They miss the spin between the spheres, so they can lie below VASP's projected moments.

| Site | Atoms | Fractional position | Valence | N | Charge (e) | Volume (Å³) | Radius (Å) | Moment in a sphere (μB) |
| --- | --- | --- | --- | --- | --- | --- | --- | --- |
| Rb1 | 1 | 0.570 0.091 0.288 | 9 | 8.138 | +0.862 | 26.36 | 1.85 | 0.00 |
| Rb2 | 1 | 0.051 0.118 0.934 | 9 | 8.151 | +0.849 | 26.67 | 1.85 | 0.00 |
| Rb3 | 1 | 0.422 0.968 0.787 | 9 | 8.139 | +0.861 | 28.71 | 1.90 | 0.00 |
| Rb4 | 1 | 0.502 0.542 0.952 | 9 | 8.151 | +0.849 | 25.51 | 1.83 | 0.00 |
| Rb5 | 1 | 0.115 0.652 0.270 | 9 | 8.137 | +0.863 | 26.08 | 1.84 | 0.00 |
| Rb6 | 1 | 0.906 0.494 0.769 | 9 | 8.137 | +0.863 | 27.68 | 1.88 | 0.00 |
| Er1 | 1 | 0.101 0.184 0.129 | 9 | 6.958 | +2.042 | 13.57 | 1.48 | 0.00 |
| Er2 | 1 | 0.516 0.016 0.093 | 9 | 6.958 | +2.042 | 13.60 | 1.48 | 0.00 |
| Er3 | 1 | 0.067 0.664 0.077 | 9 | 6.947 | +2.053 | 13.08 | 1.46 | 0.00 |
| Er4 | 1 | 0.550 0.537 0.145 | 9 | 6.948 | +2.052 | 13.05 | 1.46 | 0.00 |
| Cl1 | 1 | 0.916 0.993 0.767 | 7 | 7.830 | -0.830 | 37.41 | 2.07 | +0.02 |
| Cl2 | 1 | 0.619 0.599 0.289 | 7 | 7.791 | -0.791 | 32.96 | 1.99 | +0.02 |
| Cl3 | 1 | 0.000 0.608 0.933 | 7 | 7.814 | -0.814 | 34.26 | 2.01 | 0.00 |
| Cl4 | 1 | 0.408 0.466 0.787 | 7 | 7.835 | -0.835 | 38.36 | 2.09 | +0.01 |
| Cl5 | 1 | 0.555 0.055 0.952 | 7 | 7.803 | -0.803 | 33.52 | 2.00 | 0.00 |
| Cl6 | 1 | 0.064 0.140 0.269 | 7 | 7.786 | -0.786 | 33.00 | 1.99 | +0.01 |
| O1 | 1 | 0.721 0.758 0.071 | 6 | 6.763 | -0.763 | 12.40 | 1.44 | 0.00 |
| O2 | 1 | 0.824 0.871 0.138 | 6 | 6.750 | -0.750 | 13.71 | 1.48 | 0.00 |
| O3 | 1 | 0.436 0.225 0.168 | 6 | 7.317 | -1.317 | 14.04 | 1.50 | 0.00 |
| O4 | 1 | 0.591 0.076 0.592 | 6 | 5.992 | +0.008 | 17.63 | 1.61 | +0.59 |
| O5 | 1 | 0.118 0.322 0.582 | 6 | 6.005 | -0.005 | 17.23 | 1.60 | +0.58 |
| O6 | 1 | 0.183 0.976 0.054 | 6 | 7.317 | -1.317 | 14.13 | 1.50 | 0.00 |
| O7 | 1 | 0.909 0.947 0.418 | 6 | 6.007 | -0.007 | 16.49 | 1.58 | +0.58 |
| O8 | 1 | 0.389 0.322 0.412 | 6 | 6.010 | -0.010 | 16.30 | 1.57 | +0.58 |
| O9 | 1 | 0.549 0.160 0.643 | 6 | 6.020 | -0.020 | 16.52 | 1.58 | +0.57 |
| O10 | 1 | 0.840 0.001 0.470 | 6 | 6.010 | -0.010 | 17.71 | 1.62 | +0.58 |
| O11 | 1 | 0.352 0.261 0.467 | 6 | 6.006 | -0.006 | 16.99 | 1.59 | +0.58 |
| O12 | 1 | 0.058 0.296 0.638 | 6 | 6.013 | -0.013 | 16.63 | 1.58 | +0.58 |
| O13 | 1 | 0.793 0.329 0.084 | 6 | 6.750 | -0.750 | 13.81 | 1.49 | 0.00 |
| O14 | 1 | 0.895 0.442 0.151 | 6 | 6.764 | -0.764 | 12.38 | 1.44 | 0.00 |
| O15 | 1 | 0.353 0.771 0.153 | 6 | 7.347 | -1.347 | 15.18 | 1.54 | 0.00 |
| O16 | 1 | 0.581 0.588 0.582 | 6 | 6.002 | -0.002 | 17.43 | 1.61 | +0.58 |
| O17 | 1 | 0.081 0.839 0.592 | 6 | 5.986 | +0.014 | 17.51 | 1.61 | +0.59 |
| O18 | 1 | 0.263 0.430 0.069 | 6 | 7.347 | -1.347 | 15.15 | 1.54 | 0.00 |
| O19 | 1 | 0.852 0.510 0.466 | 6 | 5.999 | +0.001 | 17.64 | 1.61 | +0.58 |
| O20 | 1 | 0.370 0.829 0.412 | 6 | 6.032 | -0.032 | 16.16 | 1.57 | +0.57 |
| O21 | 1 | 0.643 0.643 0.641 | 6 | 6.015 | -0.015 | 16.54 | 1.58 | +0.58 |
| O22 | 1 | 0.931 0.441 0.418 | 6 | 6.016 | -0.016 | 16.64 | 1.58 | +0.58 |
| O23 | 1 | 0.343 0.765 0.468 | 6 | 5.982 | +0.018 | 17.18 | 1.60 | +0.59 |
| O24 | 1 | 0.174 0.771 0.641 | 6 | 6.026 | -0.026 | 16.58 | 1.58 | +0.57 |

For an error bar the charges were found again in r²SCAN with lighter settings: 500 eV, a 2×2×1 mesh, a grid of 80×80×240 points and no rVV10.

```
* Integrated atomic properties
# Integrable properties 1 to 4
# Id   cp   ncp   Name  Z   mult     Volume            Pop             Lap          electrons
  1    1    1      O    8   --   8.37147323E+01  8.76880437E+00  8.84247404E-01  6.76373871E+00
  2    2    2      O    8   --   9.24110861E+01  8.83953437E+00  3.75357732E+00  6.74925596E+00
  3    3    3      O    8   --   9.46596068E+01  9.45218200E+00  3.16413232E-01  7.31647559E+00
  4    4    4      O    8   --   1.19444732E+02  8.09140781E+00  6.20941118E-02  5.99289970E+00
  5    5    5      O    8   --   1.16110655E+02  7.96036804E+00 -4.54494476E-02  6.00506975E+00
  6    6    6      O    8   --   9.52641069E+01  9.41170289E+00 -1.36951758E-01  7.31609539E+00
  7    7    7      O    8   --   1.11333050E+02  7.98753038E+00 -1.33593795E-01  6.00650815E+00
  8    8    8      O    8   --   1.10034920E+02  8.09022170E+00  1.06861083E-01  6.01009136E+00
  9    9    9      O    8   --   1.11633328E+02  8.00448658E+00  3.11579954E-02  6.01997466E+00
  10   10   10     O    8   --   1.19491285E+02  8.08142358E+00 -6.81347305E-02  6.01006692E+00
  11   11   11     O    8   --   1.14686847E+02  8.12927950E+00  5.55508319E-01  6.00635932E+00
  12   12   12     O    8   --   1.12003422E+02  7.97288310E+00 -1.43805419E-02  6.01293810E+00
  13   13   13     O    8   --   9.30690803E+01  8.71363657E+00  3.87440173E-01  6.74915811E+00
  14   14   14     O    8   --   8.36057219E+01  8.72809691E+00  3.65634118E+01  6.76458766E+00
  15   15   15     O    8   --   1.02294239E+02  9.39240092E+00  2.45394607E+01  7.34696570E+00
  16   16   16     O    8   --   1.17450777E+02  7.98038877E+00 -5.91396356E-01  6.00121039E+00
  17   17   17     O    8   --   1.18546174E+02  7.97935513E+00 -3.95743380E-02  5.98580273E+00
  18   18   18     O    8   --   1.02145807E+02  9.33355920E+00 -2.58017986E+00  7.34676542E+00
  19   19   19     O    8   --   1.19395310E+02  8.03032452E+00  2.42472584E-01  6.00188091E+00
  20   20   20     O    8   --   1.09208792E+02  7.98784316E+00  1.07019970E-01  6.03343975E+00
  21   21   21     O    8   --   1.11458395E+02  7.94922326E+00  8.94905060E-01  6.01511816E+00
  22   22   22     O    8   --   1.12227471E+02  7.93890508E+00  1.52302089E-01  6.01316341E+00
  23   23   23     O    8   --   1.15881642E+02  7.96720159E+00  4.89277006E-02  5.98083014E+00
  24   24   24     O    8   --   1.12047598E+02  8.07567833E+00  4.05538580E-02  6.02687971E+00
  25   25   25     Cl   17  --   2.52255176E+02  1.75401036E+01  4.03721489E-01  7.83367214E+00
  26   26   26     Cl   17  --   2.22039823E+02  1.72080439E+01  1.76788644E+01  7.79244533E+00
  27   27   27     Cl   17  --   2.31268328E+02  1.79553656E+01 -1.45174998E-01  7.81482118E+00
  28   28   28     Cl   17  --   2.58829342E+02  1.74463485E+01 -6.13499893E-01  7.83906226E+00
  29   29   29     Cl   17  --   2.26143447E+02  1.69501259E+01  1.24947211E+00  7.80402357E+00
  30   30   30     Cl   17  --   2.22552147E+02  1.74825909E+01  1.17393953E+00  7.78782195E+00
  31   31   31     Rb   37  --   1.77821522E+02  3.46097303E+01  5.10597202E-01  8.13557096E+00
  32   32   32     Rb   37  --   1.79938834E+02  3.48913089E+01 -7.68535135E-01  8.14854775E+00
  33   33   33     Rb   37  --   1.93760802E+02  3.45898280E+01  1.19689387E-01  8.13673356E+00
  34   34   34     Rb   37  --   1.72136140E+02  3.44708282E+01 -1.22084580E+00  8.14822581E+00
  35   35   35     Rb   37  --   1.76052214E+02  3.80634511E+01 -1.13066312E-01  8.13475770E+00
  36   36   36     Rb   37  --   1.86686480E+02  3.43958731E+01  1.76477070E-01  8.13445884E+00
  37   37   37     Er   68  --   9.17976450E+01  6.88741971E+01 -3.39415202E+00  6.95885156E+00
  38   38   38     Er   68  --   9.20278664E+01  6.23619717E+01 -1.39739077E+00  6.95902821E+00
  39   39   39     Er   68  --   8.84094263E+01  6.13387966E+01 -3.99440106E-02  6.94828627E+00
  40   40   40     Er   68  --   8.82236460E+01  1.81553753E+02 -7.86968448E+01  6.94842390E+00
------------------------------------------------------------------------------------------------
  Sum                            5.43806162E+03  8.90598754E+02  2.21120899E-11  2.76000007E+02
```

critic2 took 7.2 s, reading the grids included, with 16 threads (AMD EPYC).

Then they were found with those settings in the hybrid HSE06.

```
       N       E                     dE             d eps       ncg     rms          rms(c)
DAV:   1    -0.282176945383E+03   -0.28218E+03   -0.38429E+00  3340   0.942E+00    0.668E+00
DAV:   2    -0.282238224928E+03   -0.61280E-01   -0.50861E-01  4704   0.434E+00    0.102E+01
DAV:   3    -0.282240219947E+03   -0.19950E-02   -0.64504E-02  4540   0.129E+00    0.782E+00
DAV:   4    -0.282237973242E+03    0.22467E-02   -0.17468E-02  3000   0.590E-01    0.628E+00
DAV:   5    -0.282236628629E+03    0.13446E-02   -0.93550E-03  2372   0.475E-01    0.487E+00
DAV:   6    -0.282235986568E+03    0.64206E-03   -0.53521E-03  2280   0.409E-01    0.376E+00
DAV:   7    -0.282235601474E+03    0.38509E-03   -0.24540E-03  1816   0.385E-01    0.290E+00
DAV:   8    -0.282235349726E+03    0.25175E-03   -0.14931E-03  1716   0.368E-01    0.221E+00
DAV:   9    -0.282235210287E+03    0.13944E-03   -0.11675E-03  1656   0.346E-01    0.165E+00
DAV:  10    -0.282235118305E+03    0.91981E-04   -0.76712E-04  1552   0.333E-01    0.123E+00
DAV:  11    -0.282235067484E+03    0.50822E-04   -0.68212E-04  1532   0.316E-01    0.917E-01
DAV:  12    -0.282235048947E+03    0.18537E-04   -0.68899E-04  1560   0.307E-01    0.678E-01
DAV:  13    -0.282235037678E+03    0.11268E-04   -0.55239E-04  1532   0.282E-01    0.501E-01
DAV:  14    -0.282235031271E+03    0.64072E-05   -0.48046E-04  1536   0.272E-01
   1 F= -.28223503E+03 E0= -.28223503E+03  d E =-.353136E-33  mag=    16.0000
```

```
* Integrated atomic properties
# Integrable properties 1 to 4
# Id   cp   ncp   Name  Z   mult     Volume            Pop             Lap          electrons
  1    1    1      O    8   --   8.37800533E+01  8.77721845E+00  1.45592924E+00  6.77193744E+00
  2    2    2      O    8   --   9.24334702E+01  8.84465487E+00  3.71327433E+00  6.75436625E+00
  3    3    3      O    8   --   9.47612021E+01  9.46656755E+00  3.98454386E-01  7.33029866E+00
  4    4    4      O    8   --   1.19487391E+02  8.09038117E+00  5.96344267E-02  5.99277414E+00
  5    5    5      O    8   --   1.16083725E+02  7.95821550E+00 -4.65041284E-02  6.00388219E+00
  6    6    6      O    8   --   9.53664934E+01  9.42531084E+00 -1.88134056E-01  7.32944667E+00
  7    7    7      O    8   --   1.11368304E+02  7.98402653E+00 -1.41210487E-01  6.00401925E+00
  8    8    8      O    8   --   1.10068471E+02  8.08720531E+00  6.14668745E-02  6.00798681E+00
  9    9    9      O    8   --   1.11713869E+02  8.00337619E+00  3.36153979E-02  6.01937164E+00
  10   10   10     O    8   --   1.19540450E+02  8.08018786E+00 -7.50935565E-02  6.01028603E+00
  11   11   11     O    8   --   1.14728509E+02  8.12867981E+00  5.62314275E-01  6.00708926E+00
  12   12   12     O    8   --   1.12058221E+02  7.97065202E+00 -1.01418487E-02  6.01132428E+00
  13   13   13     O    8   --   9.31146654E+01  8.71927162E+00  3.96069338E-01  6.75474464E+00
  14   14   14     O    8   --   8.36611394E+01  8.73632754E+00  3.60913871E+01  6.77269649E+00
  15   15   15     O    8   --   1.02416856E+02  9.40673940E+00  2.41685300E+01  7.36063449E+00
  16   16   16     O    8   --   1.17426814E+02  7.97861506E+00 -6.28462409E-01  6.00041075E+00
  17   17   17     O    8   --   1.18571739E+02  7.97816985E+00 -3.65822152E-02  5.98553660E+00
  18   18   18     O    8   --   1.02283941E+02  9.34797130E+00 -2.56531398E+00  7.36063960E+00
  19   19   19     O    8   --   1.19421465E+02  8.02977120E+00  2.91021026E-01  6.00256955E+00
  20   20   20     O    8   --   1.09209049E+02  7.98492100E+00  1.18447973E-01  6.03154786E+00
  21   21   21     O    8   --   1.11510052E+02  7.94680366E+00  8.14823321E-01  6.01331034E+00
  22   22   22     O    8   --   1.12260986E+02  7.93638228E+00  1.51514632E-01  6.01151949E+00
  23   23   23     O    8   --   1.15931619E+02  7.96539064E+00  8.08192261E-02  5.98063728E+00
  24   24   24     O    8   --   1.12116101E+02  8.07480307E+00  4.37062593E-02  6.02657599E+00
  25   25   25     Cl   17  --   2.51854889E+02  1.75472153E+01  3.95113244E-01  7.83691287E+00
  26   26   26     Cl   17  --   2.21869472E+02  1.72140927E+01  1.72770788E+01  7.79762930E+00
  27   27   27     Cl   17  --   2.31121021E+02  1.79554067E+01 -1.26224324E-01  7.81515850E+00
  28   28   28     Cl   17  --   2.58434224E+02  1.74521470E+01 -4.69659775E-01  7.84136331E+00
  29   29   29     Cl   17  --   2.26051537E+02  1.69513651E+01  1.24818239E+00  7.80632522E+00
  30   30   30     Cl   17  --   2.22450338E+02  1.74883139E+01  1.05991851E+00  7.79304698E+00
  31   31   31     Rb   37  --   1.77923850E+02  3.46083766E+01  5.01866721E-01  8.13357387E+00
  32   32   32     Rb   37  --   1.80181139E+02  3.48901671E+01 -7.34360209E-01  8.14744146E+00
  33   33   33     Rb   37  --   1.93999369E+02  3.45900266E+01  1.10392235E-01  8.13432879E+00
  34   34   34     Rb   37  --   1.72326090E+02  3.44697467E+01 -1.89561397E+00  8.14754838E+00
  35   35   35     Rb   37  --   1.76198855E+02  3.80623695E+01 -1.41639623E-01  8.13331129E+00
  36   36   36     Rb   37  --   1.86827348E+02  3.43958564E+01  1.79505267E-01  8.13174895E+00
  37   37   37     Er   68  --   9.15277540E+01  6.88546968E+01 -3.14925740E+00  6.93957870E+00
  38   38   38     Er   68  --   9.17608431E+01  6.23425171E+01 -1.39442541E+00  6.93967981E+00
  39   39   39     Er   68  --   8.82083746E+01  6.13197765E+01  1.83720854E-01  6.92934633E+00
  40   40   40     Er   68  --   8.80119272E+01  1.81534480E+02 -7.77941624E+01  6.92940724E+00
------------------------------------------------------------------------------------------------
  Sum                            5.43806162E+03  8.90598197E+02  2.73416845E-11  2.76000007E+02
```

The error bar is the root of the sum of the squares of the two changes in each element's mean. It covers the settings and the choice between these two functionals, and not the choice of how to divide space.

| Element | First run (e) | Lighter settings (e) | HSE06 (e) | ± |
| --- | --- | --- | --- | --- |
| Rb | +0.858 | +0.860 | +0.862 | 0.003 |
| Er | +2.047 | +2.046 | +2.066 | 0.019 |
| Cl | -0.810 | -0.812 | -0.815 | 0.004 |
| O | -0.353 | -0.353 | -0.356 | 0.003 |

Hirshfeld's rule divides space otherwise. It shares the density at each point among the atoms in proportion to their free, neutral densities, and usually gives smaller charges. Here it was applied to the smooth valence density of the first run.

```
* Integrated atomic properties
# Integrable properties 1 to 4
# Id   cp   ncp   Name  Z   mult     Volume            Pop             Lap          electrons
  1    1    1      O    8   --   5.72946106E+01  8.21226201E+00 -1.72086709E+00  6.20648701E+00
  2    2    2      O    8   --   6.02712153E+01  8.17360490E+00 -1.77657051E+00  6.18002706E+00
  3    3    3      O    8   --   5.78284578E+01  8.48819158E+00 -2.20388204E+00  6.45174974E+00
  4    4    4      O    8   --   1.14883977E+02  7.93618808E+00 -7.23072934E-02  5.97749633E+00
  5    5    5      O    8   --   1.12949022E+02  7.98302102E+00 -6.96414936E-02  5.99281260E+00
  6    6    6      O    8   --   5.79610731E+01  8.47764847E+00 -2.20489433E+00  6.44975380E+00
  7    7    7      O    8   --   1.03024758E+02  7.95017005E+00 -2.35977828E-01  5.95978067E+00
  8    8    8      O    8   --   1.00981963E+02  7.93569621E+00 -2.56669918E-01  5.95978360E+00
  9    9    9      O    8   --   1.01638699E+02  7.92242683E+00 -2.96199602E-01  5.95916458E+00
  10   10   10     O    8   --   1.14123665E+02  7.97601307E+00 -9.82310210E-02  5.98930881E+00
  11   11   11     O    8   --   1.11155160E+02  7.98840190E+00 -7.83018300E-02  5.98979512E+00
  12   12   12     O    8   --   1.03322251E+02  7.93172943E+00 -2.38523017E-01  5.96445754E+00
  13   13   13     O    8   --   6.04098059E+01  8.17465473E+00 -1.77938684E+00  6.17938283E+00
  14   14   14     O    8   --   5.72973927E+01  8.20548472E+00 -1.71976638E+00  6.20765374E+00
  15   15   15     O    8   --   6.02230198E+01  8.57807909E+00 -2.29614664E+00  6.44757679E+00
  16   16   16     O    8   --   1.13877588E+02  7.94908449E+00 -6.60538320E-02  5.98815970E+00
  17   17   17     O    8   --   1.14624357E+02  7.93335530E+00 -7.25071735E-02  5.97463784E+00
  18   18   18     O    8   --   6.00504711E+01  8.53602944E+00 -2.29384692E+00  6.44644746E+00
  19   19   19     O    8   --   1.15307440E+02  8.06225925E+00 -9.16581365E-02  5.98671243E+00
  20   20   20     O    8   --   9.82930822E+01  7.90502737E+00 -3.33094055E-01  5.96007946E+00
  21   21   21     O    8   --   1.02280422E+02  7.95505842E+00 -2.66791926E-01  5.96188726E+00
  22   22   22     O    8   --   1.02582555E+02  7.91895473E+00 -2.30683903E-01  5.96334556E+00
  23   23   23     O    8   --   1.13033155E+02  7.93553200E+00 -6.87201893E-02  5.97085852E+00
  24   24   24     O    8   --   1.01546489E+02  7.94465219E+00 -2.99220669E-01  5.96164499E+00
  25   25   25     Cl   17  --   1.82957673E+02  1.75768324E+01 -1.10511005E+00  7.35892494E+00
  26   26   26     Cl   17  --   1.67051101E+02  1.67620262E+01 -1.17097175E+00  7.26288307E+00
  27   27   27     Cl   17  --   1.59576964E+02  1.68062424E+01 -1.40290930E+00  7.20401977E+00
  28   28   28     Cl   17  --   1.81938508E+02  1.74757569E+01 -1.17471044E+00  7.33794939E+00
  29   29   29     Cl   17  --   1.57117694E+02  1.73617182E+01 -1.40108416E+00  7.19811300E+00
  30   30   30     Cl   17  --   1.64075119E+02  1.67805547E+01 -1.21505032E+00  7.24272962E+00
  31   31   31     Rb   37  --   2.55168097E+02  3.62035317E+01  2.05522474E+00  8.75155607E+00
  32   32   32     Rb   37  --   2.43336272E+02  3.66302868E+01  1.53420082E+00  8.70185257E+00
  33   33   33     Rb   37  --   2.90012196E+02  3.55120034E+01  1.74538776E+00  8.74394789E+00
  34   34   34     Rb   37  --   2.33465037E+02  3.96642751E+01  1.53972304E+00  8.69093584E+00
  35   35   35     Rb   37  --   2.45939980E+02  3.61098863E+01  1.93015046E+00  8.71810407E+00
  36   36   36     Rb   37  --   2.87076070E+02  3.51900746E+01  1.89313234E+00  8.76582323E+00
  37   37   37     Er   68  --   1.69621300E+02  6.45260435E+01  3.82068608E+00  8.45648466E+00
  38   38   38     Er   68  --   1.69672251E+02  6.32339686E+01  3.82127650E+00  8.45141414E+00
  39   39   39     Er   68  --   1.68027550E+02  6.47316307E+01  3.94610778E+00  8.48984687E+00
  40   40   40     Er   68  --   1.68065177E+02  6.60956581E+01  3.95388913E+00  8.49641110E+00
------------------------------------------------------------------------------------------------
  Sum                            5.43806162E+03  7.74734015E+02 -9.59454738E-11  2.76000000E+02
```

critic2 took 25.7 s, reading the grids included, with 16 threads (AMD EPYC).

| Element | Valence | Mean N | Hirshfeld charge (e) | Bader charge (e) |
| --- | --- | --- | --- | --- |
| Rb | 9 | 8.729 | +0.271 | +0.858 |
| Er | 9 | 8.474 | +0.526 | +2.047 |
| Cl | 7 | 7.267 | -0.267 | -0.810 |
| O | 6 | 6.089 | -0.089 | -0.353 |

The nominal charges are oxidation states that were assumed with the composition, and not calculated, so they need not be this structure's. Against them the mean Bader charges are Rb +0.86 for +1 (86%), Er +2.05 for +3 (68%), Cl -0.81 for +5 (the opposite sign) and O -0.35 for -2 (18%).

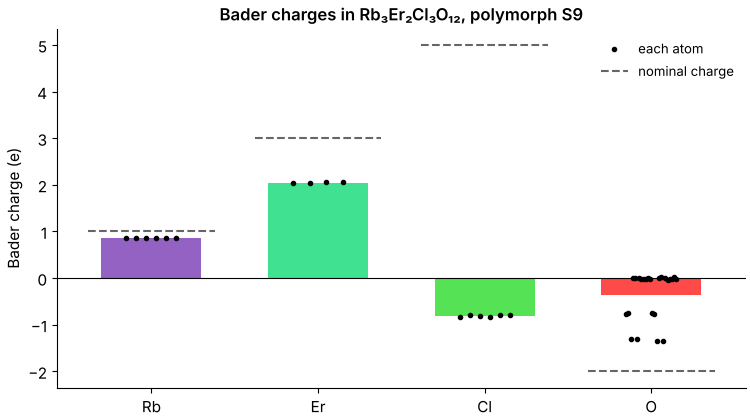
The Bader charge of each atom (dots) and each element's mean (bars), with the assumed nominal charges (dashed).

Neighbours are pairs with no third atom in the sphere that they span, and within 1.2 times either atom's nearest distance, with each distance scaled by the two covalent radii. A contact with under a fifth of the density of the densest one between the same elements is left out, as is one whose line dips twice. Along each pair's straight line the density of all electrons was interpolated, and its least value found. That lies close to the bond critical point of an unbent bond. It is low where closed shells touch, and higher where electrons are shared. Its place divides the distance into two radii.

| Pair | Distance (Å) | In the cell | Least density (e/Å³) | First radius (Å) | Second radius (Å) |
| --- | --- | --- | --- | --- | --- |
| O17–O24 | 1.208 | 1 | 3.734 | 0.60 | 0.60 |
| O20–O23 | 1.208 | 1 | 3.733 | 0.60 | 0.60 |
| O4–O9 | 1.209 | 1 | 3.732 | 0.60 | 0.60 |
| O12–O5 | 1.209 | 1 | 3.724 | 0.60 | 0.60 |
| O19–O22 | 1.209 | 1 | 3.728 | 0.60 | 0.60 |
| O10–O7 | 1.210 | 1 | 3.716 | 0.60 | 0.60 |
| O11–O8 | 1.210 | 1 | 3.720 | 0.60 | 0.60 |
| O16–O21 | 1.210 | 1 | 3.722 | 0.60 | 0.60 |
| Er2–O3 | 2.124 | 1 | 0.651 | 1.13 | 1.00 |
| Er1–O6 | 2.126 | 1 | 0.647 | 1.13 | 1.00 |
| Er3–O18 | 2.141 | 1 | 0.629 | 1.13 | 1.01 |
| Er2–O6 | 2.143 | 1 | 0.626 | 1.14 | 1.01 |
| Er4–O15 | 2.145 | 1 | 0.625 | 1.14 | 1.01 |
| Er1–O3 | 2.150 | 1 | 0.616 | 1.14 | 1.01 |
| Er3–O6 | 2.154 | 1 | 0.603 | 1.14 | 1.01 |
| Er4–O3 | 2.155 | 1 | 0.602 | 1.14 | 1.01 |
| Er1–O18 | 2.224 | 1 | 0.520 | 1.18 | 1.05 |
| Er2–O15 | 2.227 | 1 | 0.517 | 1.18 | 1.05 |
| Er3–O15 | 2.238 | 1 | 0.505 | 1.19 | 1.05 |
| Er4–O18 | 2.239 | 1 | 0.505 | 1.19 | 1.05 |
| Er4–O1 | 2.327 | 1 | 0.401 | 1.21 | 1.12 |
| Er3–O14 | 2.332 | 1 | 0.396 | 1.21 | 1.12 |
| Er2–O1 | 2.350 | 1 | 0.362 | 1.22 | 1.13 |
| Er1–O14 | 2.354 | 1 | 0.359 | 1.22 | 1.13 |
| Er3–O1 | 2.363 | 1 | 0.352 | 1.25 | 1.11 |
| Er4–O14 | 2.363 | 1 | 0.352 | 1.23 | 1.13 |
| Er1–O13 | 2.412 | 1 | 0.311 | 1.25 | 1.16 |
| Er2–O2 | 2.412 | 1 | 0.311 | 1.25 | 1.16 |
| Er2–O13 | 2.508 | 1 | 0.255 | 1.30 | 1.20 |
| Er1–O2 | 2.509 | 1 | 0.253 | 1.30 | 1.20 |
| Er3–O2 | 2.558 | 1 | 0.217 | 1.33 | 1.23 |
| Er4–O13 | 2.571 | 1 | 0.211 | 1.34 | 1.23 |
| Er4–O2 | 2.596 | 1 | 0.200 | 1.35 | 1.25 |
| Er3–O13 | 2.603 | 1 | 0.197 | 1.35 | 1.25 |
| Er1–Cl6 | 2.806 | 1 | 0.221 | 1.35 | 1.46 |
| Er4–Cl2 | 2.816 | 1 | 0.216 | 1.35 | 1.46 |
| Er3–Cl3 | 2.828 | 1 | 0.208 | 1.36 | 1.47 |
| Er2–Cl5 | 2.830 | 1 | 0.206 | 1.36 | 1.47 |
| Rb1–O3 | 2.663 | 1 | 0.174 | 1.41 | 1.25 |
| Rb2–O6 | 2.691 | 1 | 0.164 | 1.43 | 1.26 |
| Rb5–O14 | 2.800 | 1 | 0.102 | 1.51 | 1.29 |
| Rb4–O1 | 2.808 | 1 | 0.102 | 1.52 | 1.29 |
| Rb6–O12 | 3.143 | 1 | 0.046 | 1.70 | 1.45 |
| Rb6–O21 | 3.157 | 1 | 0.046 | 1.70 | 1.45 |
| Rb1–Cl6 | 3.153 | 1 | 0.104 | 1.54 | 1.61 |
| Rb5–Cl2 | 3.160 | 1 | 0.103 | 1.55 | 1.61 |
| Rb2–Cl5 | 3.162 | 1 | 0.101 | 1.55 | 1.61 |
| Rb3–Cl1 | 3.171 | 1 | 0.102 | 1.55 | 1.62 |
| Rb4–Cl3 | 3.174 | 1 | 0.099 | 1.56 | 1.62 |
| Rb6–Cl4 | 3.183 | 1 | 0.099 | 1.56 | 1.62 |
| Rb6–Cl4 | 3.200 | 1 | 0.096 | 1.57 | 1.63 |
| Rb3–Cl1 | 3.220 | 1 | 0.093 | 1.58 | 1.64 |
| Rb4–Cl4 | 3.236 | 1 | 0.089 | 1.59 | 1.65 |
| Rb6–Cl3 | 3.246 | 1 | 0.083 | 1.59 | 1.66 |
| Rb5–Cl2 | 3.256 | 1 | 0.086 | 1.60 | 1.66 |
| Rb1–Cl6 | 3.257 | 1 | 0.084 | 1.60 | 1.66 |
| Rb3–Cl5 | 3.264 | 1 | 0.081 | 1.60 | 1.66 |
| Rb2–Cl5 | 3.266 | 1 | 0.083 | 1.60 | 1.67 |
| Rb4–Cl3 | 3.266 | 1 | 0.083 | 1.60 | 1.67 |
| Rb4–Cl5 | 3.282 | 1 | 0.080 | 1.61 | 1.67 |
| Rb6–Cl1 | 3.285 | 1 | 0.081 | 1.61 | 1.68 |
| Rb5–Cl6 | 3.286 | 1 | 0.080 | 1.61 | 1.68 |
| Rb3–Cl4 | 3.298 | 1 | 0.080 | 1.62 | 1.68 |
| Rb2–Cl3 | 3.303 | 1 | 0.078 | 1.62 | 1.68 |
| Rb3–Cl4 | 3.304 | 1 | 0.078 | 1.62 | 1.69 |
| Rb1–Cl2 | 3.312 | 1 | 0.076 | 1.62 | 1.69 |
| Rb1–Cl2 | 3.317 | 1 | 0.074 | 1.63 | 1.69 |
| Rb6–Cl1 | 3.317 | 1 | 0.077 | 1.63 | 1.69 |
| Rb2–Cl3 | 3.328 | 1 | 0.071 | 1.63 | 1.70 |
| Rb2–Cl1 | 3.342 | 1 | 0.074 | 1.64 | 1.70 |
| Rb5–Cl6 | 3.345 | 1 | 0.071 | 1.64 | 1.71 |
| Rb4–Cl5 | 3.350 | 1 | 0.070 | 1.64 | 1.71 |
| Rb2–Rb4 | 3.645 | 1 | 0.029 | 1.82 | 1.82 |
| Rb1–Rb5 | 3.720 | 1 | 0.025 | 1.86 | 1.86 |
| Rb2–Rb3 | 4.075 | 1 | 0.014 | 2.04 | 2.04 |
| Rb3–Rb6 | 4.125 | 1 | 0.014 | 2.06 | 2.06 |
| Rb2–Rb6 | 4.280 | 1 | 0.012 | 2.14 | 2.14 |
| Rb3–Rb6 | 4.298 | 1 | 0.013 | 2.15 | 2.15 |
| Rb3–Rb4 | 4.422 | 1 | 0.011 | 2.21 | 2.21 |

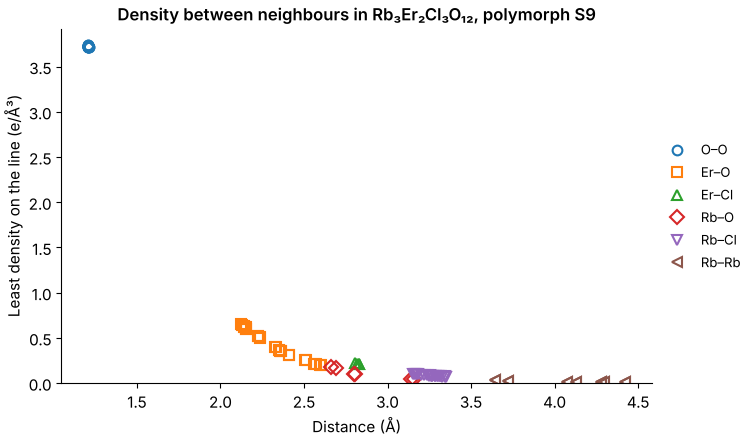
The least electron density on the straight line between each pair of neighbours, against their distance.

This is the density in e/Å³ along the densest contact of each pair of elements, against the share of the way from the first atom to the second.

| Share | O–O, 1.21 Å | Er–O, 2.12 Å | Er–Cl, 2.81 Å | Rb–O, 2.66 Å | Rb–Cl, 3.15 Å | Rb–Rb, 3.65 Å |
| --- | --- | --- | --- | --- | --- | --- |
| 0.15 | 15.2 | 72.2 | 22.2 | 13.3 | 6.04 | 3.65 |
| 0.20 | 7.22 | 21.3 | 7.25 | 3.94 | 2.57 | 1.84 |
| 0.25 | 5.59 | 8.76 | 3.33 | 2.25 | 1.47 | 0.915 |
| 0.30 | 4.91 | 4.67 | 1.54 | 1.38 | 0.774 | 0.413 |
| 0.35 | 4.41 | 2.63 | 0.707 | 0.798 | 0.386 | 0.179 |
| 0.40 | 4.03 | 1.5 | 0.358 | 0.447 | 0.197 | 0.079 |
| 0.45 | 3.81 | 0.919 | 0.236 | 0.261 | 0.119 | 0.0396 |
| 0.50 | 3.73 | 0.684 | 0.228 | 0.183 | 0.105 | 0.0295 |
| 0.55 | 3.81 | 0.664 | 0.292 | 0.182 | 0.138 | 0.0393 |
| 0.60 | 4.04 | 0.813 | 0.428 | 0.251 | 0.224 | 0.0781 |
| 0.65 | 4.42 | 1.16 | 0.661 | 0.412 | 0.391 | 0.178 |
| 0.70 | 4.92 | 1.75 | 1.02 | 0.739 | 0.686 | 0.411 |
| 0.75 | 5.61 | 2.72 | 1.5 | 1.39 | 1.16 | 0.915 |
| 0.80 | 7.22 | 4.18 | 2 | 2.59 | 1.75 | 1.84 |
| 0.85 | 15.2 | 6.1 | 3.37 | 4.61 | 2.49 | 3.66 |

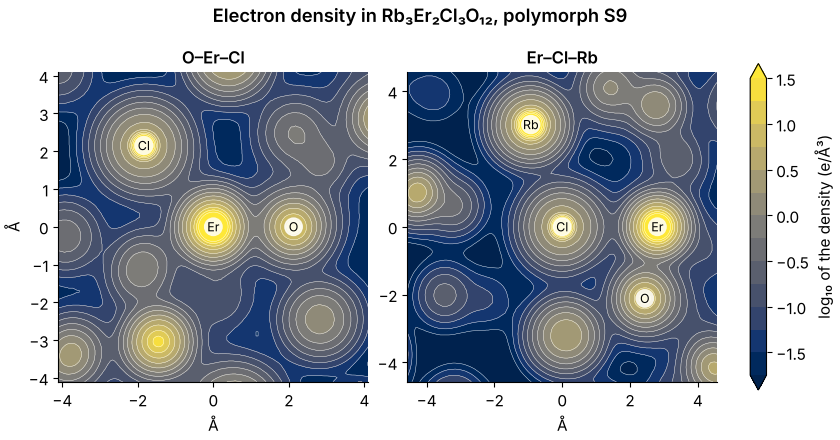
The density of all electrons in planes through O–Er–Cl and Er–Cl–Rb, with contours a quarter of a decade apart. Atoms within 0.35 Å of a plane are labelled.

The electron localisation function, ELF, is near 1 where electrons pair, 0.5 in a uniform gas, and near 0 between closed shells. It was found from the smooth valence orbitals, as the mean of the two spins', on a grid of 40×40×120 points, so it is only qualitative near a nucleus, and means nothing inside the cores. These are its values along the same lines.

| Share | O–O | Er–O | Er–Cl | Rb–O | Rb–Cl | Rb–Rb |
| --- | --- | --- | --- | --- | --- | --- |
| 0.25 | 0.47 | 0.14 | 0.35 | 0.89 | 0.89 | 0.88 |
| 0.30 | 0.59 | 0.21 | 0.38 | 0.88 | 0.85 | 0.80 |
| 0.35 | 0.68 | 0.23 | 0.29 | 0.82 | 0.68 | 0.62 |
| 0.40 | 0.76 | 0.21 | 0.16 | 0.60 | 0.29 | 0.23 |
| 0.45 | 0.80 | 0.19 | 0.11 | 0.23 | 0.06 | 0.03 |
| 0.50 | 0.82 | 0.23 | 0.20 | 0.07 | 0.05 | 0.01 |
| 0.55 | 0.80 | 0.36 | 0.53 | 0.08 | 0.23 | 0.03 |
| 0.60 | 0.76 | 0.57 | 0.77 | 0.27 | 0.60 | 0.22 |
| 0.65 | 0.69 | 0.74 | 0.85 | 0.61 | 0.81 | 0.61 |
| 0.70 | 0.59 | 0.82 | 0.88 | 0.79 | 0.87 | 0.81 |
| 0.75 | 0.48 | 0.82 | 0.87 | 0.85 | 0.89 | 0.88 |

| Pair | Mean ELF where the density is least |
| --- | --- |
| O–O | 0.82 |
| Er–O | 0.19 |
| Er–Cl | 0.13 |
| Rb–O | 0.03 |
| Rb–Cl | 0.04 |
| Rb–Rb | 0.01 |

Its maxima above 0.6 that lie over 0.45 Å from every nucleus mark bonding pairs, lone pairs, or the closed outer shell of an anion or a cation. One this close to a heavy atom can lie inside its core. In a void with almost no density the function is unreliable. Those over 0.5 Å beyond the nearest atom's covalent radius aren't listed. This is the highest beside each site.

| Nearest site | ELF | Fractional position | Distance (Å) | Next nearest | Its distance (Å) |
| --- | --- | --- | --- | --- | --- |
| O2 | 0.91 | 0.775 0.825 0.158 | 0.60 | O1 | 1.74 |
| O13 | 0.91 | 0.850 0.375 0.067 | 0.59 | O14 | 1.68 |
| O1 | 0.91 | 0.775 0.800 0.050 | 0.61 | O2 | 1.75 |
| O14 | 0.91 | 0.925 0.375 0.167 | 0.59 | O13 | 1.74 |
| O23 | 0.90 | 0.400 0.725 0.483 | 0.56 | O20 | 1.60 |
| O17 | 0.90 | 0.000 0.875 0.592 | 0.60 | O24 | 1.65 |
| O21 | 0.90 | 0.700 0.600 0.658 | 0.59 | O16 | 1.60 |
| O7 | 0.90 | 0.950 0.875 0.417 | 0.58 | O10 | 1.59 |
| Rb1 | 0.90 | 0.625 0.050 0.258 | 0.77 | O3 | 2.48 |
| O10 | 0.90 | 0.775 0.950 0.483 | 0.58 | O7 | 1.61 |
| O16 | 0.90 | 0.500 0.525 0.575 | 0.60 | O21 | 1.61 |
| O8 | 0.90 | 0.425 0.275 0.392 | 0.58 | O11 | 1.60 |
| O12 | 0.90 | 0.000 0.350 0.650 | 0.61 | O5 | 1.61 |
| O4 | 0.90 | 0.675 0.075 0.583 | 0.57 | O9 | 1.62 |
| O19 | 0.90 | 0.900 0.550 0.492 | 0.60 | O22 | 1.63 |
| O5 | 0.90 | 0.075 0.275 0.558 | 0.57 | O12 | 1.59 |
| O11 | 0.90 | 0.400 0.300 0.492 | 0.57 | O8 | 1.58 |
| O9 | 0.90 | 0.475 0.125 0.658 | 0.60 | O4 | 1.61 |
| O22 | 0.90 | 0.025 0.450 0.417 | 0.59 | O19 | 1.61 |
| Rb2 | 0.90 | 0.025 0.175 0.967 | 0.78 | O6 | 2.44 |
| Rb5 | 0.90 | 0.050 0.700 0.242 | 0.77 | O14 | 2.43 |
| O20 | 0.90 | 0.300 0.850 0.392 | 0.60 | O23 | 1.63 |
| Rb3 | 0.90 | 0.500 0.900 0.800 | 0.75 | Cl1 | 2.75 |
| O24 | 0.90 | 0.250 0.825 0.658 | 0.62 | O17 | 1.61 |
| Rb6 | 0.90 | 0.850 0.575 0.783 | 0.75 | Cl1 | 2.76 |
| Rb4 | 0.90 | 0.575 0.575 0.925 | 0.75 | Cl3 | 2.65 |
| Cl6 | 0.89 | 0.950 0.125 0.283 | 0.79 | Rb1 | 2.39 |
| Cl5 | 0.89 | 0.675 0.075 0.942 | 0.80 | Rb2 | 2.37 |
| Cl2 | 0.89 | 0.625 0.500 0.308 | 0.77 | Rb1 | 2.68 |
| Cl3 | 0.89 | 0.950 0.700 0.917 | 0.79 | Rb2 | 2.73 |
| Cl1 | 0.88 | 0.950 0.050 0.733 | 0.81 | O12 | 2.60 |
| Cl4 | 0.88 | 0.300 0.425 0.767 | 0.76 | Rb6 | 2.61 |
| O3 | 0.85 | 0.450 0.175 0.192 | 0.59 | Rb1 | 2.10 |
| O6 | 0.85 | 0.175 0.000 0.025 | 0.60 | Rb2 | 2.12 |
| O18 | 0.85 | 0.250 0.350 0.050 | 0.62 | Er1 | 2.15 |
| O15 | 0.85 | 0.325 0.850 0.167 | 0.63 | Er2 | 2.19 |

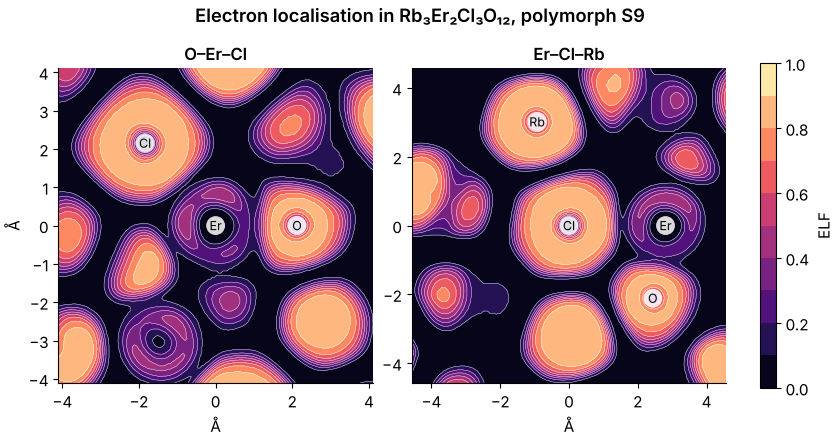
The electron localisation function of the valence electrons in planes through O–Er–Cl and Er–Cl–Rb. Atoms within 0.35 Å of a plane are labelled, and values inside their cores mean nothing. Any specks or ragged edges where the density is low are numerical noise.

VASP averages an electron's electrostatic energy in the smooth density over a small sphere round each nucleus. Between atoms of one element, a lower energy tends to bind the core electrons more tightly. It isn't a core level, which also feels exchange and correlation, and the true shape of the atom's own shells inside its sphere. So calculated core levels can split by more or less. These are VASP's values in eV, with the atoms in order of atomic number.

```
 average (electrostatic) potential at core
       1-123.2793       2-123.2478       3-120.6365       4-127.2112       5-127.0356
       6-120.6258       7-127.1122       8-127.0853       9-127.2266      10-127.0957
      11-127.0716      12-127.0586      13-123.2491      14-123.2863      15-120.4263
      16-127.1002      17-127.2583      18-120.4122      19-127.0955      20-127.4120
      21-127.1167      22-127.1168      23-127.3915      24-127.2762      25-150.8671
      26-151.1772      27-151.2542      28-150.9477      29-151.3346      30-151.1947
      31 -58.6937      32 -58.4929      33 -59.1519      34 -58.6851      35 -58.9861
      36 -59.0899      37 -38.8461      38 -38.8661      39 -38.6406      40 -38.6275
```

| Site | Energy at the core (eV) | Below the element's mean (eV) | Madelung potential of the Bader charges (V) | Of the nominal charges (V) |
| --- | --- | --- | --- | --- |
| Rb1 | -58.694 | -0.16 | -7.11 | -20.97 |
| Rb2 | -58.493 | -0.36 | -7.02 | +120.13 |
| Rb3 | -59.152 | +0.30 | -6.50 | +54.49 |
| Rb4 | -58.685 | -0.16 | -6.68 | +120.06 |
| Rb5 | -58.986 | +0.14 | -6.62 | -8.55 |
| Rb6 | -59.090 | +0.24 | -6.63 | +38.17 |
| Er1 | -38.846 | +0.10 | -18.68 | +41.92 |
| Er2 | -38.866 | +0.12 | -18.68 | +56.24 |
| Er3 | -38.641 | -0.10 | -19.10 | +60.41 |
| Er4 | -38.627 | -0.12 | -19.08 | +33.13 |
| Cl1 | -150.867 | -0.26 | +5.83 | +6.83 |
| Cl2 | -151.177 | +0.05 | +6.03 | -47.93 |
| Cl3 | -151.254 | +0.12 | +6.51 | +92.96 |
| Cl4 | -150.948 | -0.18 | +6.01 | +25.30 |
| Cl5 | -151.335 | +0.21 | +6.52 | +92.46 |
| Cl6 | -151.195 | +0.07 | +6.06 | -33.73 |
| O1 | -123.279 | -2.13 | +8.42 | +106.38 |
| O2 | -123.248 | -2.16 | +7.73 | +79.91 |
| O3 | -120.636 | -4.77 | +16.00 | +78.62 |
| O4 | -127.211 | +1.80 | -0.86 | -127.49 |
| O5 | -127.036 | +1.63 | -0.80 | -133.33 |
| O6 | -120.626 | -4.78 | +15.99 | +124.06 |
| O7 | -127.112 | +1.70 | -0.66 | -116.40 |
| O8 | -127.085 | +1.68 | -0.63 | -112.04 |
| O9 | -127.227 | +1.82 | -0.31 | -86.41 |
| O10 | -127.096 | +1.69 | -0.60 | -144.23 |
| O11 | -127.072 | +1.66 | -0.68 | -144.48 |
| O12 | -127.059 | +1.65 | -0.65 | -89.64 |
| O13 | -123.249 | -2.16 | +7.70 | +100.85 |
| O14 | -123.286 | -2.12 | +8.42 | +74.34 |
| O15 | -120.426 | -4.98 | +15.77 | +81.50 |
| O16 | -127.100 | +1.69 | -0.76 | -133.11 |
| O17 | -127.258 | +1.85 | -0.95 | -127.02 |
| O18 | -120.412 | -5.00 | +15.79 | +115.13 |
| O19 | -127.096 | +1.69 | -0.86 | -142.43 |
| O20 | -127.412 | +2.00 | +0.25 | -113.43 |
| O21 | -127.117 | +1.71 | -0.49 | -87.32 |
| O22 | -127.117 | +1.71 | -0.54 | -116.92 |
| O23 | -127.391 | +1.98 | -0.83 | -144.69 |
| O24 | -127.276 | +1.87 | -0.14 | -88.84 |

The Madelung potentials are Ewald sums over point charges at the other nuclei. A higher one binds electrons more tightly, but it leaves out the atom's own charge and the shapes of its neighbours, so it need not follow small shifts. Their energy, E = ½ Σ qV, is -4.11 eV per atom with the Bader charges and 48.15 with the nominal ones.
